# Elastic constants: TiRe6Si2O18, polymorph S1

The nominal charges in TiRe6Si2O18 are Ti +4, Re +4, Si +4 and O -2.

## Elastic constants of TiRe6Si2O18, polymorph S1

The elastic tensor says how hard the crystal is to deform in each way, and so whether it is mechanically stable, how stiff a polycrystal or a film of it would be, and how fast sound travels in it. It is found here by straining the cell a little, relaxing the atoms and reading the stress.

### The set-up

The calculations are in VASP, with the projector augmented-wave method, plane waves up to 600 eV and r²SCAN+rVV10. The cell has 27 atoms, and its k-mesh is 5×5×2, centred on Γ. There is no spin polarisation or spin–orbit coupling. Every distorted cell keeps that mesh and the same Fourier grids, of which the finer is 72×72×200, so that the errors of the grids cancel between cells. VASP calculates one fixed geometry at a time, which is called a point, and a quasi-Newton optimiser outside it moves the atoms between points, with a first guess at the curvatures that it corrects as it goes. The first point of a run starts from rough orbitals in PBE.

These settings move the minimum a little, so the cell was relaxed again, from where an earlier relaxation had ended, and then the atoms alone. The points' volumes were 257.05, 256.95, 256.93, 256.93, 256.93, 256.93, 256.93, 256.93, 256.93 and 256.93 Å³. A soft crystal's stress depends strongly on where its atoms sit, so the limit on forces is 3 meV/Å, or 6 after eight points. VASP's input for the last of these points was:

```
ENCUT = 600
PREC = Normal
LASPH = True
GGA_COMPAT = False
LMAXMIX = 6
LREAL = False
ISIF = 2
ALGO = Normal
EDIFF = 1.35e-06
NELM = 100
NELMIN = 14
NBANDS = 134
ISMEAR = 0
SIGMA = 0.03
NGXF = 72
NGYF = 72
NGZF = 200
NGX = 30
NGY = 30
NGZ = 90
AMIX = 0.4
AMIX_MAG = 0.6
BMIX_MAG = 0.3
AMIN = 0.1
METAGGA = R2SCAN
LUSE_VDW = True
IVDW_NL = 2
BPARAM = 11.95
CPARAM = 0.0093
```

At the first point the electrons settled in these cycles, whose columns are the step, the energy in eV, its change, the change of the band energy, the number of evaluations, and the residuals of the orbitals and of the density:

```
DAV:   1    -0.517450328551E+03   -0.51745E+03   -0.90224E+00  4344   0.237E+01    0.311E+01
DAV:   2    -0.517776186030E+03   -0.32586E+00   -0.17999E+01  4504   0.361E+01    0.308E+01
DAV:   3    -0.516883909070E+03    0.89228E+00   -0.72885E-01  4674   0.866E+00    0.299E+01
DAV:   4    -0.516824335709E+03    0.59573E-01   -0.88214E-01  4616   0.107E+01    0.172E+01
DAV:   5    -0.517316343459E+03   -0.49201E+00   -0.37318E+00  4640   0.191E+01    0.496E+00
DAV:   6    -0.516809338606E+03    0.50700E+00   -0.32658E-01  4738   0.655E+00    0.205E+00
DAV:   7    -0.516734103936E+03    0.75235E-01   -0.21402E-01  4464   0.418E+00    0.471E-01
DAV:   8    -0.516737270308E+03   -0.31664E-02   -0.22796E-02  4220   0.745E-01    0.142E-01
DAV:   9    -0.516737389050E+03   -0.11874E-03   -0.20542E-03  4656   0.388E-01    0.130E-01
DAV:  10    -0.516737381224E+03    0.78257E-05   -0.13864E-03  4610   0.391E-01    0.116E-01
DAV:  11    -0.516737258932E+03    0.12229E-03   -0.39447E-04  4836   0.189E-01    0.345E-02
DAV:  12    -0.516737263728E+03   -0.47961E-05   -0.94555E-05  3600   0.501E-02    0.311E-02
DAV:  13    -0.516737260967E+03    0.27606E-05   -0.89276E-06  3526   0.268E-02    0.223E-02
DAV:  14    -0.516737261975E+03   -0.10076E-05   -0.48542E-06  2560   0.232E-02
```

For each point the next listing has VASP's last cycle, its energy in eV and its stress, and then the largest force. The stress is in kbar, in the order xx, yy, zz, xy, yz, zx, and is positive in compression. Below, stresses are multiplied by −0.1, to be in GPa and positive in tension, and are put in the order xx, yy, zz, yz, xz, xy.

```
point 1
DAV:  14    -0.516737261975E+03   -0.10076E-05   -0.48542E-06  2560   0.232E-02
   1 F= -.51673726E+03 E0= -.51673726E+03  d E =-.323149E-07
  in kB      -7.90608    -7.90608    -8.95744     0.00000     0.00000    -0.00000
  largest force 39.0 meV/Å
point 2
DAV:   9    -0.516737558157E+03    0.52253E-06   -0.14345E-06  1706   0.122E-02
   1 F= -.51673756E+03 E0= -.51673756E+03  d E =-.670374E-07
  in kB      -6.57589    -6.57589    -6.55251     0.00000     0.00000    -0.00000
  largest force 21.2 meV/Å
point 3
DAV:   5    -0.516737673667E+03    0.91652E-07   -0.72453E-07  1828   0.832E-03
   1 F= -.51673767E+03 E0= -.51673767E+03  d E =-.494180E-07
  in kB      -6.46404    -6.46404    -6.43605    -0.00000     0.00000     0.00000
  largest force 3.7 meV/Å
point 4
DAV:   5    -0.516737675846E+03   -0.56353E-06   -0.78646E-07  1544   0.968E-03
   1 F= -.51673768E+03 E0= -.51673768E+03  d E =-.458739E-07
  in kB      -6.28427    -6.28427    -6.18474    -0.00000    -0.00000     0.00000
  largest force 8.9 meV/Å
point 5
DAV:   5    -0.516737669776E+03   -0.70041E-06   -0.39797E-06  2200   0.112E-02
   1 F= -.51673767E+03 E0= -.51673767E+03  d E =-.499920E-07
  in kB      -6.30058    -6.30058    -6.23046    -0.00000    -0.00000     0.00000
  largest force 4.8 meV/Å
point 6
DAV:   5    -0.516737675373E+03   -0.63149E-06   -0.13132E-06  1496   0.101E-02
   1 F= -.51673768E+03 E0= -.51673768E+03  d E =-.519533E-07
  in kB      -6.31256    -6.31256    -6.21017     0.00000    -0.00000     0.00000
  largest force 4.5 meV/Å
point 7
DAV:  10    -0.516736553394E+03    0.35165E-06   -0.34318E-06  2040   0.186E-02
   1 F= -.51673655E+03 E0= -.51673655E+03  d E =-.110917E-06
  in kB      -5.89117    -5.89117    -4.87683    -0.00000     0.00000     0.00000
  largest force 28.0 meV/Å
point 8
DAV:  14    -0.516737670809E+03   -0.32622E-07   -0.20474E-07  1502   0.536E-03
   1 F= -.51673767E+03 E0= -.51673767E+03  d E =-.525499E-07
  in kB      -6.24018    -6.24018    -6.04285     0.00000     0.00000    -0.00000
  largest force 4.8 meV/Å
point 9
DAV:  14    -0.516737678255E+03   -0.11165E-07   -0.25188E-08  1484   0.210E-03
   1 F= -.51673768E+03 E0= -.51673768E+03  d E =-.525488E-07
  in kB      -6.26232    -6.26232    -6.11665    -0.00000     0.00000     0.00000
  largest force 0.8 meV/Å
point 10
DAV:  14    -0.516737678386E+03    0.13824E-08   -0.11368E-08  1484   0.830E-04
   1 F= -.51673768E+03 E0= -.51673768E+03  d E =-.524989E-07
  in kB      -6.26306    -6.26306    -6.11912    -0.00000     0.00000     0.00000
  largest force 0.8 meV/Å
```

The last point's cell, and its atoms' positions in Å and forces in eV/Å, follow. The atoms are in the order 18 O, 2 Si, 1 Ti and 6 Re.

```
  volume of cell :      256.93
      direct lattice vectors                 reciprocal lattice vectors
     4.616566046 -0.000000029  0.000000000     0.216611220  0.125060544 -0.000000000
    -2.308282998  3.998063488  0.000000000     0.000000002  0.250121091 -0.000000000
     0.000000000  0.000000000 13.920137618    -0.000000000 -0.000000000  0.071838370

 POSITION                                       TOTAL-FORCE (eV/Angst)
 -----------------------------------------------------------------------------------
      0.75507      1.30781      1.20759         0.000212      0.000367     -0.000719
     -1.59785      2.76755     10.24167        -0.000144      0.000250      0.000148
      3.18229     -0.00000      5.73760        -0.000375      0.000000     -0.000281
      1.59115      2.75594      8.18253        -0.000187     -0.000325      0.000281
      1.59785      2.76755      3.67846         0.000144      0.000250     -0.000148
      1.55322      2.69025     12.71255        -0.000212     -0.000367      0.000719
      0.71044      1.23051     10.24167        -0.000144     -0.000250      0.000148
      0.71714      1.24212      5.73760         0.000187      0.000325     -0.000281
      1.51013     -0.00000     12.71255         0.000424     -0.000000      0.000719
      1.43428     -0.00000      8.18253         0.000375     -0.000000      0.000281
      1.42087     -0.00000      3.67846        -0.000288      0.000000     -0.000148
     -1.59115      2.75594      5.73760         0.000187     -0.000325     -0.000281
     -1.55322      2.69025      1.20759         0.000212     -0.000367     -0.000719
      3.19569     -0.00000     10.24167         0.000288     -0.000000      0.000148
      3.10643     -0.00000      1.20759        -0.000424      0.000000     -0.000719
     -0.71714      1.24212      8.18253        -0.000187      0.000325      0.000281
     -0.75507      1.30781     12.71255        -0.000212      0.000367      0.000719
     -0.71044      1.23051      3.67846         0.000144     -0.000250     -0.000148
      0.00000      0.00000      4.71170         0.000000      0.000000     -0.000098
      0.00000      0.00000      9.20844         0.000000      0.000000      0.000098
      0.00000      0.00000      0.00000         0.000000      0.000000     -0.000000
      2.30828      1.33269      6.96007         0.000000      0.000000     -0.000000
      2.30828      1.33269     11.45905         0.000000      0.000000      0.000092
      2.30828      1.33269      2.46109         0.000000      0.000000     -0.000092
      0.00000      2.66538     11.45905         0.000000      0.000000      0.000092
      0.00000      2.66538      6.96007         0.000000      0.000000     -0.000000
      0.00000      2.66538      2.46109         0.000000      0.000000     -0.000092
 -----------------------------------------------------------------------------------
    total drift:                                0.000000     -0.000000     -0.000000
```

This is the unstrained structure of polymorph S1. Reduced by its symmetry, with the conventional cell in Å and degrees and one atom of each site, it is:

```
P-31m; a 4.617, b 4.617, c 13.920, α 90.0, β 90.0, γ 120.0
Ti 1a 0.000 0.000 0.000
Si 2e 0.000 0.000 0.338
Re 2d 0.667 0.333 0.500
Re 4h 0.667 0.333 0.823
O 6k 0.327 0.327 0.087
O 6k 0.000 0.692 0.736
O 6k 0.689 0.000 0.412
Ti has 6 O at 1.93 Å; Re has 6 O at 2.00–2.01 Å; Si has 6 O at 1.76 Å; Re–Re contacts of 2.67 Å.
```

Tensors and directions refer to the frame that has x along a and z along c. In it the conventional cell's vectors, in Å, are:

```
a = 4.6166 0.0000 0.0000
b = -2.3083 3.9981 0.0000
c = 0.0000 0.0000 13.9201
```

### The strained cells

Hooke's law in Voigt's notation is σ = C ε, where the indices 1 to 6 stand for xx, yy, zz, yz, xz and xy, and a shear is the engineering strain, twice the tensor's entry. The symmetry of this cell leaves 6 independent constants. Each strain gives six stresses, and 2 strains fix them all. Each is taken with both signs, and half the difference of the two stresses is used, which cancels the stress at rest and the term of second order. In each run the first point has the atoms carried along by the strain, and the later ones relax them at a fixed cell. The last geometry is calculated again, from its own orbitals, since the stress settles later than the energy. The forces' change between such repeats is their noise, and can take them a little over the limit.

Strain 1 is ε₁ = 1%.

```
point 1
DAV:  34    -0.516690008682E+03    0.94682E-07   -0.36366E-06  4160   0.120E-02
   1 F= -.51669001E+03 E0= -.51669001E+03  d E =-.844810E-06
  in kB     -64.67197   -22.70283   -30.44270     0.00000     0.00000    -8.01884
  largest force 139.7 meV/Å
point 2
DAV:   9    -0.516694821180E+03   -0.12376E-06   -0.22870E-06  3664   0.968E-03
   1 F= -.51669482E+03 E0= -.51669482E+03  d E =-.987893E-06
  in kB     -58.77294   -24.99487   -27.97127     0.00000     0.00000    -3.81221
  largest force 14.6 meV/Å
point 3
DAV:   5    -0.516694868097E+03   -0.40242E-06   -0.11711E-05  6296   0.203E-02
   1 F= -.51669487E+03 E0= -.51669487E+03  d E =-.100021E-05
  in kB     -59.22050   -24.99842   -28.25857     0.00000     0.00000    -3.97318
  largest force 3.1 meV/Å
point 4
DAV:   5    -0.516694869025E+03   -0.57167E-06   -0.16025E-06  2808   0.123E-02
   1 F= -.51669487E+03 E0= -.51669487E+03  d E =-.982849E-06
  in kB     -59.20782   -25.02058   -28.26178     0.00000     0.00000    -3.94400
  largest force 2.9 meV/Å
point 5
DAV:  14    -0.516693482597E+03    0.32742E-08   -0.12088E-07  2744   0.398E-03
   1 F= -.51669348E+03 E0= -.51669348E+03  d E =-.805566E-06
  in kB     -58.68814   -25.69716   -28.11001     0.00000     0.00000    -3.29171
  largest force 46.3 meV/Å
point 6
DAV:  14    -0.516694857449E+03   -0.20107E-07   -0.17346E-07  2754   0.406E-03
   1 F= -.51669486E+03 E0= -.51669486E+03  d E =-.979062E-06
  in kB     -59.11185   -25.06918   -28.21962     0.00000     0.00000    -3.88330
  largest force 4.1 meV/Å
point 7
DAV:  14    -0.516694865290E+03   -0.24556E-08   -0.49079E-08  2718   0.243E-03
   1 F= -.51669487E+03 E0= -.51669486E+03  d E =-.982445E-06
  in kB     -59.14914   -25.05041   -28.24029     0.00000     0.00000    -3.91277
  largest force 2.8 meV/Å
point 8
DAV:  14    -0.516694840027E+03    0.28012E-09   -0.73092E-08  2742   0.254E-03
   1 F= -.51669484E+03 E0= -.51669484E+03  d E =-.957404E-06
  in kB     -59.32001   -24.89942   -28.34942     0.00000     0.00000    -4.08319
  largest force 6.8 meV/Å
point 9
DAV:  14    -0.516694870073E+03   -0.92587E-08   -0.50269E-08  2640   0.244E-03
   1 F= -.51669487E+03 E0= -.51669487E+03  d E =-.991936E-06
  in kB     -59.18933   -25.00145   -28.25788     0.00000     0.00000    -3.95710
  largest force 1.5 meV/Å
point 10
DAV:  14    -0.516694870073E+03    0.69631E-08   -0.63514E-09  2586   0.741E-04
   1 F= -.51669487E+03 E0= -.51669487E+03  d E =-.991143E-06
  in kB     -59.19547   -25.00746   -28.26224     0.00000     0.00000    -3.95692
  largest force 0.6 meV/Å
```

The last point's cell, positions and forces are:

```
  volume of cell :      259.50
      direct lattice vectors                 reciprocal lattice vectors
     4.662731700 -0.000000029 -0.000000000     0.214466555  0.125060544  0.000000000
    -2.331365825  3.998063515  0.000000000     0.000000002  0.250121090  0.000000000
    -0.000000000  0.000000000 13.920137600     0.000000000  0.000000000  0.071838370

 POSITION                                       TOTAL-FORCE (eV/Angst)
 -----------------------------------------------------------------------------------
      0.77050      1.30662      1.21085        -0.000104      0.000018      0.000261
      3.04807      2.76789     10.24450         0.000222     -0.000111      0.000063
      3.22106     -0.00000      5.74058        -0.000153      0.000000     -0.000120
      1.60419      2.75584      8.18006         0.000081      0.000023      0.000079
      1.61466      2.76789      3.67563        -0.000222     -0.000111     -0.000063
      1.56087      2.69145     12.70928         0.000104     -0.000018     -0.000261
      0.71670      1.23017     10.24450         0.000222      0.000111      0.000063
      0.72718      1.24222      5.74008        -0.000081     -0.000023     -0.000079
      1.51672     -0.00000     12.70966         0.000096     -0.000000     -0.000068
      1.44168     -0.00000      8.17955         0.000153     -0.000000      0.000120
      1.43126     -0.00000      3.67535        -0.000183      0.000000      0.000054
     -1.60419      2.75584      5.74008        -0.000081      0.000023     -0.000079
     -1.56087      2.69145      1.21085        -0.000104     -0.000018      0.000261
      3.23147     -0.00000     10.24479         0.000183     -0.000000     -0.000054
      3.14601     -0.00000      1.21048        -0.000096      0.000000      0.000068
      3.93555      1.24222      8.18006         0.000081     -0.000023      0.000079
      3.89224      1.30662     12.70928         0.000104      0.000018     -0.000261
     -0.71670      1.23017      3.67563        -0.000222      0.000111     -0.000063
      0.00179     -0.00000      4.71154        -0.000044      0.000000      0.000504
      4.66094     -0.00000      9.20859         0.000044     -0.000000     -0.000504
      0.00000      0.00000      0.00000        -0.000000      0.000000      0.000000
      2.33137      1.33151      6.96007         0.000000      0.000035     -0.000000
      2.32844      1.33182     11.45869         0.000497     -0.000099      0.000217
      2.33429      1.33182      2.46145        -0.000497     -0.000099     -0.000217
     -0.00292      2.66625     11.45869         0.000497      0.000099      0.000217
      0.00000      2.66655      6.96007        -0.000000     -0.000035      0.000000
      0.00292      2.66625      2.46145        -0.000497      0.000099     -0.000217
 -----------------------------------------------------------------------------------
    total drift:                               -0.000000      0.000000      0.000000
```

Strain 1 reversed is ε₁ = −1%.

```
point 1
DAV:  35    -0.516687854554E+03   -0.42939E-06   -0.64288E-06  5658   0.147E-02
   1 F= -.51668785E+03 E0= -.51668785E+03  d E =-.472595E-06
  in kB      56.68283    11.68804    20.42551     0.00000     0.00000     8.80878
  largest force 151.2 meV/Å
point 2
DAV:   9    -0.516693241379E+03    0.27623E-07   -0.25844E-06  3744   0.142E-02
   1 F= -.51669324E+03 E0= -.51669324E+03  d E =-.401941E-06
  in kB      49.39244    13.84290    17.01414     0.00000     0.00000     3.84145
  largest force 15.8 meV/Å
point 3
DAV:   5    -0.516693293531E+03   -0.64226E-06   -0.87577E-06  6038   0.203E-02
   1 F= -.51669329E+03 E0= -.51669329E+03  d E =-.445767E-06
  in kB      49.61830    13.86868    17.09863     0.00000     0.00000     3.91933
  largest force 3.3 meV/Å
point 4
DAV:   5    -0.516693287429E+03   -0.43399E-06   -0.19319E-06  3216   0.138E-02
   1 F= -.51669329E+03 E0= -.51669329E+03  d E =-.444315E-06
  in kB      49.78444    13.81702    17.21764     0.00000     0.00000     4.00831
  largest force 1.9 meV/Å
point 5
DAV:  14    -0.516693287976E+03   -0.21209E-08   -0.21557E-08  2716   0.168E-03
   1 F= -.51669329E+03 E0= -.51669329E+03  d E =-.443533E-06
  in kB      49.78855    13.79845    17.19842     0.00000     0.00000     4.01467
  largest force 5.4 meV/Å
```

The last point's cell, positions and forces are:

```
  volume of cell :      254.36
      direct lattice vectors                 reciprocal lattice vectors
     4.570400300  0.000000029 -0.000000000     0.218799215  0.125060546  0.000000000
    -2.285200175  3.998063486  0.000000000    -0.000000002  0.250121090  0.000000000
    -0.000000000 -0.000000000 13.920137600     0.000000000  0.000000000  0.071838370

 POSITION                                       TOTAL-FORCE (eV/Angst)
 -----------------------------------------------------------------------------------
      0.73984      1.30924      1.20409        -0.000606      0.000683     -0.000287
     -1.58144      2.76710     10.23897         0.000681     -0.000663      0.000373
      3.14346      0.00000      5.73473        -0.002184     -0.000000     -0.001714
      1.57818      2.75584      8.18516         0.000126     -0.000331     -0.000176
      1.58144      2.76710      3.68116        -0.000681     -0.000663     -0.000373
      1.54536      2.68882     12.71605         0.000606     -0.000683      0.000287
      0.70376      1.23097     10.23897         0.000681      0.000663      0.000373
      0.70702      1.24222      5.73498        -0.000126      0.000331      0.000176
      1.50321      0.00000     12.71517         0.003794      0.000000      0.003884
      1.42694      0.00000      8.18540         0.002184      0.000000      0.001714
      1.41083      0.00000      3.68137         0.001163      0.000000      0.000940
      2.99222      2.75584      5.73498        -0.000126     -0.000331      0.000176
      3.02504      2.68882      1.20409        -0.000606     -0.000683     -0.000287
      3.15957      0.00000     10.23877        -0.001163     -0.000000     -0.000940
      3.06719      0.00000      1.20497        -0.003794     -0.000000     -0.003884
     -0.70702      1.24222      8.18516         0.000126      0.000331     -0.000176
     -0.73984      1.30924     12.71605         0.000606      0.000683      0.000287
      3.86664      1.23097      3.68116        -0.000681      0.000663     -0.000373
      4.56878      0.00000      4.71173        -0.000020     -0.000000     -0.000050
      0.00162      0.00000      9.20841         0.000020      0.000000      0.000050
      0.00000      0.00000      0.00000         0.000000     -0.000000      0.000000
      2.28520      1.33363      6.96007        -0.000000      0.000296      0.000000
      2.28789      1.33332     11.45956         0.000912      0.000828      0.000662
      2.28251      1.33332      2.46058        -0.000912      0.000828     -0.000662
      0.00269      2.66474     11.45956         0.000912     -0.000828      0.000662
     -0.00000      2.66443      6.96007         0.000000     -0.000296      0.000000
     -0.00269      2.66474      2.46058        -0.000912     -0.000828     -0.000662
 -----------------------------------------------------------------------------------
    total drift:                               -0.000000      0.000000     -0.000000
```

Strain 2 is ε₃ = 1%, ε₅ = 1.5%.

```
point 1
DAV:  16    -0.516637848083E+03   -0.33795E-06   -0.10326E-05  6832   0.166E-02
   1 F= -.51663785E+03 E0= -.51663785E+03  d E =-.526184E-07
  in kB     -41.30720   -18.61522   -59.99111     0.00000     0.00000   -45.85189
  largest force 289.2 meV/Å
point 2
DAV:  10    -0.516655535324E+03   -0.44638E-08   -0.14339E-06  3552   0.915E-03
   1 F= -.51665554E+03 E0= -.51665554E+03  d E =-.810767E-07
  in kB     -32.44574   -21.92913   -53.29670     0.00000     0.00000   -34.42649
  largest force 32.5 meV/Å
point 3
DAV:   6    -0.516655854791E+03   -0.46261E-06   -0.93985E-06  6378   0.178E-02
   1 F= -.51665585E+03 E0= -.51665585E+03  d E =-.733676E-07
  in kB     -33.07656   -21.90923   -53.79793     0.00000     0.00000   -35.37139
  largest force 9.7 meV/Å
point 4
DAV:   5    -0.516655842010E+03    0.36060E-06   -0.29304E-06  3776   0.147E-02
   1 F= -.51665584E+03 E0= -.51665584E+03  d E =-.849007E-07
  in kB     -33.14906   -21.75537   -53.86854     0.00000     0.00000   -35.47525
  largest force 6.8 meV/Å
point 5
DAV:  14    -0.516655856986E+03   -0.83564E-08   -0.39074E-08  2748   0.206E-03
   1 F= -.51665586E+03 E0= -.51665586E+03  d E =-.816776E-07
  in kB     -33.09912   -21.76422   -53.84926     0.00000     0.00000   -35.43663
  largest force 4.7 meV/Å
point 6
DAV:  14    -0.516655843388E+03   -0.49840E-08   -0.51734E-08  2760   0.218E-03
   1 F= -.51665584E+03 E0= -.51665584E+03  d E =-.722389E-07
  in kB     -32.80176   -21.95384   -53.69188     0.00000     0.00000   -35.12576
  largest force 10.3 meV/Å
point 7
DAV:  14    -0.516655868403E+03   -0.39290E-09   -0.37565E-08  2718   0.211E-03
   1 F= -.51665587E+03 E0= -.51665587E+03  d E =-.780855E-07
  in kB     -32.97301   -21.85814   -53.77696     0.00000     0.00000   -35.29729
  largest force 1.2 meV/Å
point 8
DAV:  14    -0.516655868457E+03   -0.46457E-08   -0.15861E-08  2652   0.113E-03
   1 F= -.51665587E+03 E0= -.51665587E+03  d E =-.782616E-07
  in kB     -32.97207   -21.85753   -53.77731     0.00000     0.00000   -35.29708
  largest force 1.4 meV/Å
```

The last point's cell, positions and forces are:

```
  volume of cell :      259.48
      direct lattice vectors                 reciprocal lattice vectors
     4.616566000 -0.000000000  0.034624200     0.216623286  0.125060545 -0.001608588
    -2.308283000  3.998063500 -0.017312100     0.000000000  0.250121090  0.000000000
     0.104401000 -0.000000000 14.059339000    -0.000533482 -0.000000000  0.071131061

 POSITION                                       TOTAL-FORCE (eV/Angst)
 -----------------------------------------------------------------------------------
      0.77979      1.30132      1.23459         0.000362     -0.000299      0.000412
     -1.51720      2.76813     10.33292        -0.000813      0.000017     -0.000401
      3.23139     -0.00000      5.82171        -0.000308      0.000000     -0.000034
      1.64307      2.75686      8.27191        -0.000001     -0.000314     -0.000223
      1.62160      2.76813      3.72642         0.000813      0.000017      0.000401
      1.63289      2.69674     12.84206        -0.000362      0.000299     -0.000412
      0.79108      1.22993     10.35024        -0.000813     -0.000017     -0.000401
      0.76962      1.24121      5.80474         0.000001      0.000314      0.000223
      1.59447     -0.00000     12.84354        -0.000039     -0.000000      0.000241
      1.48958     -0.00000      8.27225         0.000308     -0.000000      0.000034
      1.44950     -0.00000      3.72641         0.000366     -0.000000      0.000135
     -1.53867      2.75686      5.78743         0.000001     -0.000314      0.000223
     -1.52849      2.69674      1.21728         0.000362      0.000299      0.000412
      3.27146     -0.00000     10.36755        -0.000366      0.000000     -0.000135
      3.12650     -0.00000      1.25042         0.000039      0.000000     -0.000241
      3.95135      1.24121      8.28923        -0.000001      0.000314     -0.000223
      3.94117      1.30132     12.85937        -0.000362     -0.000299     -0.000412
      3.92988      1.22993      3.74373         0.000813     -0.000017      0.000401
      0.03794     -0.00000      4.76011         0.000002      0.000000     -0.001091
      4.68303     -0.00000      9.33385        -0.000002     -0.000000      0.001091
      0.00000      0.00000      0.00000        -0.000000     -0.000000      0.000000
      2.36048      1.33461      7.04698        -0.000000      0.000066      0.000000
      2.38933      1.33584     11.58831        -0.000290     -0.000515     -0.001244
      2.33164      1.33584      2.50565         0.000290     -0.000515      0.001244
      0.08104      2.66222     11.57100        -0.000290      0.000515     -0.001244
      0.05220      2.66345      7.02967        -0.000000     -0.000066      0.000000
      0.02336      2.66222      2.48834         0.000290      0.000515      0.001244
 -----------------------------------------------------------------------------------
    total drift:                                0.000000      0.000000      0.000000
```

Strain 2 reversed is ε₃ = −1%, ε₅ = −1.5%.

```
point 1
DAV:  33    -0.516631065837E+03   -0.88508E-06   -0.87394E-06  5874   0.128E-02
   1 F= -.51663107E+03 E0= -.51663107E+03  d E =-.734289E-06
  in kB      35.36359     7.40206    52.01842     0.00000     0.00000    50.83783
  largest force 330.3 meV/Å
point 2
DAV:  10    -0.516650688817E+03   -0.12292E-06   -0.10882E-06  3340   0.901E-03
   1 F= -.51665069E+03 E0= -.51665069E+03  d E =-.684716E-07
  in kB      24.22214    11.62857    45.25819     0.00000     0.00000    37.68429
  largest force 28.7 meV/Å
point 3
DAV:   6    -0.516650922988E+03   -0.11349E-05   -0.52662E-06  4992   0.140E-02
   1 F= -.51665092E+03 E0= -.51665092E+03  d E =-.122254E-06
  in kB      24.32477    11.66007    45.49334     0.00000     0.00000    38.39616
  largest force 11.6 meV/Å
point 4
DAV:   5    -0.516650922114E+03   -0.54596E-06   -0.59066E-06  4528   0.140E-02
   1 F= -.51665092E+03 E0= -.51665092E+03  d E =-.108063E-06
  in kB      24.47833    11.61918    45.63955     0.00000     0.00000    38.42372
  largest force 5.5 meV/Å
point 5
DAV:  14    -0.516650932139E+03   -0.18190E-08   -0.42608E-08  2712   0.236E-03
   1 F= -.51665093E+03 E0= -.51665093E+03  d E =-.100828E-06
  in kB      24.44932    11.61679    45.60438     0.00000     0.00000    38.37195
  largest force 5.5 meV/Å
point 6
DAV:  14    -0.516650935593E+03   -0.48713E-08   -0.29280E-08  2658   0.205E-03
   1 F= -.51665094E+03 E0= -.51665094E+03  d E =-.106688E-06
  in kB      24.36227    11.64973    45.52519     0.00000     0.00000    38.31668
  largest force 2.2 meV/Å
point 7
DAV:  14    -0.516650935616E+03   -0.18626E-08   -0.14677E-08  2592   0.923E-04
   1 F= -.51665094E+03 E0= -.51665094E+03  d E =-.107000E-06
  in kB      24.35268    11.64372    45.52102     0.00000     0.00000    38.31574
  largest force 2.3 meV/Å
```

The last point's cell, positions and forces are:

```
  volume of cell :      254.34
      direct lattice vectors                 reciprocal lattice vectors
     4.616566000 -0.000000000 -0.034624200     0.216623530  0.125060545  0.001641087
    -2.308283000  3.998063500  0.017312100     0.000000000  0.250121090 -0.000000000
    -0.104401000  0.000000000 13.780936200     0.000544260  0.000000000  0.072568134

 POSITION                                       TOTAL-FORCE (eV/Angst)
 -----------------------------------------------------------------------------------
      0.72972      1.31594      1.18059        -0.000181     -0.000787      0.000347
      2.93884      2.76668     10.11649         0.000375      0.000196     -0.000040
      3.13339      0.00000      5.65349         0.000301     -0.000000     -0.000431
      1.53922      2.75474      8.09266         0.000052      0.000387      0.000626
      1.57333      2.76668      3.62982        -0.000375      0.000196      0.000040
      1.47416      2.68212     12.58303         0.000181      0.000787     -0.000347
      0.63056      1.23138     10.13380         0.000375     -0.000196     -0.000040
      0.66467      1.24332      5.67097        -0.000052     -0.000387     -0.000626
      1.42556      0.00000     12.58137        -0.000485     -0.000000     -0.000708
      1.37877      0.00000      8.09282        -0.000301      0.000000      0.000431
      1.39066      0.00000      3.63000        -0.000004     -0.000000     -0.000242
      2.97295      2.75474      5.65365        -0.000052      0.000387     -0.000626
      3.03801      2.68212      1.16328        -0.000181      0.000787      0.000347
      3.12150      0.00000     10.11631         0.000004      0.000000      0.000242
      3.08661     -0.00000      1.16495         0.000485      0.000000      0.000708
     -0.76907      1.24332      8.10997         0.000052     -0.000387      0.000626
     -0.83413      1.31594     12.60034         0.000181     -0.000787     -0.000347
     -0.73496      1.23138      3.64713        -0.000375     -0.000196      0.000040
      4.57817      0.00000      4.62852         0.000025      0.000000      0.002275
     -0.06601      0.00000      9.11779        -0.000025     -0.000000     -0.002275
      0.00000      0.00000      0.00000        -0.000000     -0.000000      0.000000
      2.25608      1.33090      6.87316         0.000000     -0.000405      0.000000
      2.22800      1.32946     11.32993        -0.000206     -0.000034     -0.001591
      2.28416      1.32946      2.41638         0.000206     -0.000034      0.001591
     -0.08028      2.66860     11.34724        -0.000206      0.000034     -0.001591
     -0.05220      2.66716      6.89047         0.000000      0.000405      0.000000
     -0.02412      2.66860      2.43369         0.000206      0.000034      0.001591
 -----------------------------------------------------------------------------------
    total drift:                                0.000000     -0.000000      0.000000
```

### From the stresses to their changes

With a finite basis, VASP's normal stresses carry an offset, which its energies don't, and which falls as one over the volume. It can be read from any strain that changes the volume, provided that both its cells settled and stayed in the same state. Between the two signs, Simpson's rule gives the work per volume as (σ₊ + 4σ₀ + σ₋)·ε/3, and the excess of that over the rise in energy per volume, divided by the change in relative volume, is the offset.

| strain | work (MPa) | rise in energy (MPa) | change in relative volume | offset (GPa) |
| --- | --- | --- | --- | --- |
| 1 | 11.49 | -0.99 | 0.020 | 0.624 |
| 2 | 9.40 | -3.08 | 0.020 | 0.624 |

Their median, 0.624 GPa, times the unstrained volume over the cell's own, is taken off every normal stress from here on. The values span 0.000 GPa. That leaves the unstrained cell with a stress of 0.003 0.003 -0.012 0.000 0.000 0.000 GPa.

Strain 1. Less the offset, the relaxed stress is 5.302 1.883 2.209 0.000 0.396 0.000 GPa, and the opposite strain's -5.609 -2.010 -2.350 0.000 -0.401 0.000. Half their difference is 5.455 1.947 2.279 0.000 0.399 0.000 GPa. From the first points, with the atoms clamped, it is 6.074 1.726 2.550 0.000 0.841 0.000 GPa. The atoms relaxed away from where the strain put them. Taking half the difference between the two signs, the root mean square and the largest shift of each element are, in mÅ: O 6.3 and 8.8; Si 1.7 and 1.7; Ti 0.0 and 0.0; Re 2.5 and 2.9.

Strain 2. Less the offset, the relaxed stress is 2.680 1.568 4.760 0.000 3.530 0.000 GPa, and the opposite strain's -3.065 -1.794 -5.182 0.000 -3.832 0.000. Half their difference is 2.872 1.681 4.971 0.000 3.681 0.000 GPa. From the first points, with the atoms clamped, it is 3.840 1.307 5.607 0.000 4.834 0.000 GPa. The atoms relaxed away from where the strain put them. Taking half the difference between the two signs, the root mean square and the largest shift of each element are, in mÅ: O 11.8 and 19.9; Si 3.1 and 3.1; Ti 0.0 and 0.0; Re 5.6 and 6.7.

### Checks

The energies give a second estimate of each strain's stiffness, ε·Cε/|ε|², which owes nothing to the stresses. It can be much noisier, since the number of plane waves changes in steps with the cell, and so is only a check against gross errors. The sag is the work done on a cell, by the trapezoid rule, less its rise in energy, as a mean over the two signs. It is near zero if the response is linear, and large if the atoms or electrons fell into another state.

| strain | stiffness from the stresses (GPa) | from the energies (GPa) | mean sag (meV/atom) | largest shift of an atom (mÅ) | largest stress that the fit misses (GPa) |
| --- | --- | --- | --- | --- | --- |
| 1 | 545.5 | 543.8 | 0.005 | 9.0 | 0.002 |
| 2 | 322.8 | 323.4 | -0.006 | 20.4 | 0.001 |

To test the k-mesh, strain 1's relaxed cells were calculated again on a 7×7×2 mesh, without relaxing further. Less the offset, the stress came out, in GPa, as:

```
strain 1          5.3018 1.8912 2.2289 0.0000 0.3958 0.0000
strain 1 reversed -5.5988 -2.0111 -2.3286 0.0000 -0.4013 0.0000
```

Divided by the strain's smallest component, 1%, the change in half their difference moves a constant by at most 0.52 GPa.

To test the strain's size, strain 2 was repeated at half of it.

For ε₃ = 0.5%, ε₅ = 0.75%, the points were:

```
point 1
DAV:  18    -0.516712276566E+03    0.90356E-06   -0.22996E-06  3696   0.138E-02
   1 F= -.51671228E+03 E0= -.51671228E+03  d E =-.463431E-07
  in kB     -24.61058   -12.64471   -33.66374    -0.00000    -0.00000   -23.52295
  largest force 148.3 meV/Å
point 2
DAV:   9    -0.516716796769E+03    0.21511E-06   -0.35609E-06  3906   0.159E-02
   1 F= -.51671680E+03 E0= -.51671680E+03  d E =-.593221E-07
  in kB     -19.85298   -14.36290   -30.22185    -0.00000    -0.00000   -17.60719
  largest force 14.2 meV/Å
point 3
DAV:   6    -0.516716869758E+03   -0.24469E-06   -0.16463E-06  3504   0.935E-03
   1 F= -.51671687E+03 E0= -.51671687E+03  d E =-.553708E-07
  in kB     -20.14191   -14.38142   -30.47341    -0.00000    -0.00000   -18.07103
  largest force 5.4 meV/Å
point 4
DAV:   5    -0.516716871334E+03   -0.37074E-06   -0.25734E-06  3662   0.110E-02
   1 F= -.51671687E+03 E0= -.51671687E+03  d E =-.576864E-07
  in kB     -20.20222   -14.31565   -30.54726    -0.00000    -0.00000   -18.10643
  largest force 2.8 meV/Å
point 5
DAV:  14    -0.516716871894E+03   -0.28922E-08   -0.18755E-08  2730   0.145E-03
   1 F= -.51671687E+03 E0= -.51671687E+03  d E =-.577947E-07
  in kB     -20.20464   -14.30137   -30.54358    -0.00000    -0.00000   -18.12085
  largest force 4.7 meV/Å
```

For ε₃ = −0.5%, ε₅ = −0.75%, the points were:

```
point 1
DAV:  32    -0.516711252047E+03    0.24999E-06   -0.11540E-06  3096   0.774E-03
   1 F= -.51671125E+03 E0= -.51671125E+03  d E =-.141617E-06
  in kB      13.52057     0.25064    22.53968    -0.00000    -0.00000    24.76485
  largest force 155.9 meV/Å
point 2
DAV:   9    -0.516716022780E+03   -0.91066E-07   -0.25089E-06  3560   0.145E-02
   1 F= -.51671602E+03 E0= -.51671602E+03  d E =-.585548E-07
  in kB       8.41702     2.40520    19.06325    -0.00000    -0.00000    18.44102
  largest force 12.9 meV/Å
point 3
DAV:   5    -0.516716083163E+03   -0.64171E-06   -0.76250E-06  5510   0.194E-02
   1 F= -.51671608E+03 E0= -.51671608E+03  d E =-.697838E-07
  in kB       8.42815     2.38923    19.11197    -0.00000    -0.00000    18.78201
  largest force 6.5 meV/Å
point 4
DAV:   5    -0.516716087313E+03    0.36111E-06   -0.12765E-06  2870   0.838E-03
   1 F= -.51671609E+03 E0= -.51671609E+03  d E =-.679237E-07
  in kB       8.54265     2.38075    19.21764    -0.00000    -0.00000    18.79390
  largest force 2.6 meV/Å
point 5
DAV:  14    -0.516716012331E+03    0.43474E-08   -0.33893E-08  2748   0.201E-03
   1 F= -.51671601E+03 E0= -.51671601E+03  d E =-.668452E-07
  in kB       8.81150     2.32429    19.53716    -0.00000    -0.00000    18.98190
  largest force 15.8 meV/Å
point 6
DAV:  14    -0.516716084925E+03   -0.30668E-08   -0.56636E-08  2712   0.268E-03
   1 F= -.51671608E+03 E0= -.51671608E+03  d E =-.682868E-07
  in kB       8.56833     2.37095    19.25800    -0.00000    -0.00000    18.81675
  largest force 2.7 meV/Å
point 7
DAV:  14    -0.516716084977E+03   -0.14479E-08   -0.82276E-09  2646   0.909E-04
   1 F= -.51671608E+03 E0= -.51671608E+03  d E =-.684422E-07
  in kB       8.56710     2.37004    19.25584    -0.00000    -0.00000    18.81604
  largest force 2.5 meV/Å
```

Less the offset, the relaxed stress is 1.400 0.809 2.434 0.000 1.812 0.000 GPa, and the opposite strain's -1.484 -0.864 -2.552 0.000 -1.882 0.000. Half their difference is 1.442 0.837 2.493 0.000 1.847 0.000 GPa. Doubled, that is 2.883 1.673 4.986 0.000 3.694 0.000 GPa, against the whole strain's 2.872 1.681 4.971 0.000 3.681 0.000. The difference has a part of 0.0060 GPa that is common to the three normal stresses, and at most 0.0139 GPa besides. The first is read as noise in the pressure, which any strain would have, and over a normal strain of 1% it is 0.60 GPa in a constant. The second holds noise as well as any curvature, and over the whole strain's smallest component, 1%, it is 1.39 GPa.

### The tensor

A least-squares fit of a tensor with the crystal's symmetry to all these stresses has 2 to spare. It leaves at most 0.16 GPa unexplained in a constant, and a standard deviation of 0.17 GPa. With the atoms relaxed it is, in GPa:

```
   545.5    194.7    227.8      0.0     39.7      0.0
   194.7    545.5    227.8      0.0    -39.7      0.0
   227.8    227.8    497.1      0.0      0.0      0.0
     0.0      0.0      0.0    245.4      0.0    -39.7
    39.7    -39.7      0.0      0.0    245.4      0.0
     0.0      0.0      0.0    -39.7      0.0    175.4
```

With the atoms clamped it is:

```
   607.4    172.6    256.6      0.0     84.4      0.0
   172.6    607.4    256.6      0.0    -84.4      0.0
   256.6    256.6    560.7      0.0      0.0      0.0
     0.0      0.0      0.0    322.3      0.0    -84.4
    84.4    -84.4      0.0      0.0    322.3      0.0
     0.0      0.0      0.0    -84.4      0.0    217.4
```

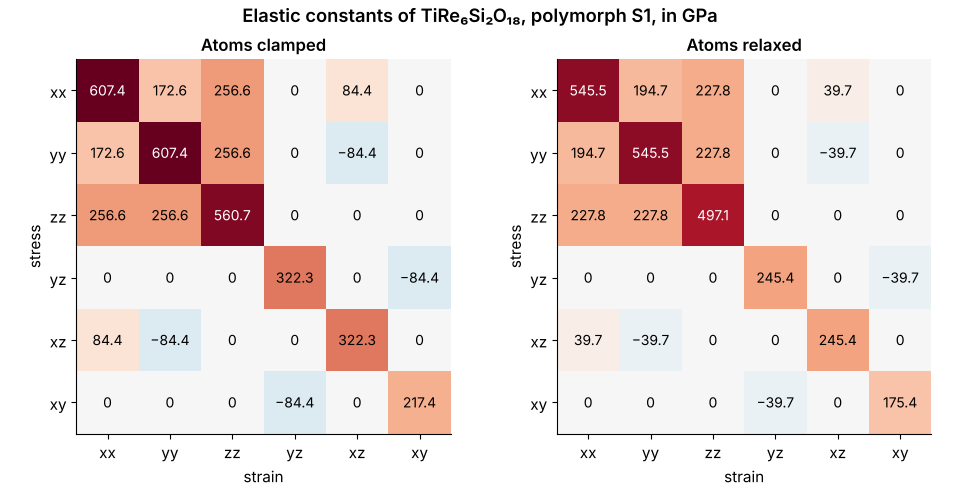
The elastic constants of polymorph S1 in GPa, with the atoms carried along by the strain (left) and after they relax (right). The atoms' own relaxation lowers the six diagonal constants by 10 to 24%.

The error bar of a constant is taken as the root of the summed squares of the fit's scatter, the change with the mesh and the change with the size of the strain, which is √(0.17² + 0.52² + 1.39²) = 1.50 GPa. A constant with an index of 1, 2 or 3 also has the noise in the pressure, which makes √(1.50² + 0.60²) = 1.61 GPa. It covers those alone, as far as the runs here test them. It leaves out the cutoff, the Fourier grids, the limit on forces, the stress left in the unstrained cell, the functional's error and the effect of temperature.

A crystal is mechanically stable if every strain costs energy, which needs all six eigenvalues to be positive in Kelvin's form, where each shear's row and column is multiplied by √2. They are 274.4, 315.0, 315.0, 526.7, 526.7 and 962.9 GPa. It is mechanically stable, since the tensor's least eigenvalue is 274.4 GPa, for a strain in the proportions ε₁ = −0.49, ε₂ = −0.49, ε₃ = 1. This tests uniform strains only. The atoms relax within each strained cell's own size and symmetry, so an unstable vibration need not show.

### A polycrystal's moduli

The compliance is the tensor's inverse. In 1/TPa it is:

```
    2.42    -0.54    -0.86     0.00    -0.48     0.00
   -0.54     2.42    -0.86     0.00     0.48     0.00
   -0.86    -0.86     2.80     0.00     0.00     0.00
    0.00     0.00     0.00     4.23     0.00     0.96
   -0.48     0.48     0.00     0.00     4.23     0.00
    0.00     0.00     0.00     0.96     0.00     5.92
```

Voigt's bound gives every grain the same strain. With A = C₁₁ + C₂₂ + C₃₃ = 1588.2, B = C₁₂ + C₁₃ + C₂₃ = 650.2 and D = C₄₄ + C₅₅ + C₆₆ = 666.2 GPa, the bulk modulus is (A + 2B)/9 = 321.0 GPa and the shear modulus (A − B + 3D)/15 = 195.8 GPa. Reuss's bound gives every grain the same stress. The same sums of the compliance are A′ = 7.64, B′ = -2.26 and D′ = 14.38 per TPa, so the bulk modulus is 1/(A′ + 2B′) = 320.9 GPa and the shear modulus 15/(4A′ − 4B′ + 3D′) = 181.3 GPa.

Hill's means of the two bounds are K = 320.9 GPa and G = 188.5 GPa. Young's modulus is then 9KG/(3K + G) = 473.0 GPa, and Poisson's ratio (3K − 2G)/(6K + 2G) = 0.254. The universal index of anisotropy comes from the ratios of the bounds, as 5 × 195.774/181.269 + 320.954/320.890 − 6 = 0.40, where an isotropic solid has 0.

Pugh's ratio K/G is 1.70. The larger it is, the more easily the crystal shears for its resistance to compression.

### How it depends on direction

Written with four indices, C_ijkl is the entry of Voigt's matrix, and S_ijkl is that of the compliance above, halved for each of its two pairs of indices that is a shear. Along a unit vector n, Young's modulus is 1/(S_ijkl n_i n_j n_k n_l), and the linear compressibility, by which a pressure shortens that direction, is S_ijkk n_i n_j. The shear modulus and Poisson's ratio also depend on a second direction at right angles, so the table has their ranges. The squares of the three sound speeds are the eigenvalues of C_ijkl n_j n_l over the density. The directions are those of the conventional cell.

| direction | Young's modulus (GPa) | linear compressibility (1/TPa) | shear modulus (GPa) | Poisson's ratio | sound speeds (km/s) |
| --- | --- | --- | --- | --- | --- |
| [1 0 0] | 413.2 | 1.02 | 169.0 to 236.4 | 0.22 to 0.36 | 4.24, 4.96, 7.51 |
| [0 0 1] | 356.9 | 1.08 | 236.4 | 0.31 | 5.02, 5.02, 7.14 |
| [1 −1 0] | 413.2 | 1.02 | 157.5 to 263.3 | 0.17 to 0.41 | 4.02, 5.20, 7.48 |
| [1 0 1] | 401.1 | 1.07 | 201.2 to 210.9 | 0.28 to 0.29 | 4.69, 4.71, 7.54 |
| [1 0 −1] | 392.2 | 1.07 | 176.7 to 261.4 | 0.20 to 0.38 | 4.36, 5.18, 7.43 |
| [1 −1 1] | 454.5 | 1.06 | 154.9 to 224.7 | 0.14 to 0.38 | 4.03, 4.88, 7.79 |

Over all directions, given as Cartesian unit vectors, Young's modulus runs from 356.9 GPa along (0.00, 0.00, 1.00) to 611.0 GPa along (-0.40, 0.69, 0.61), and the linear compressibility runs from 1.02 per TPa along (0.00, 1.00, 0.00) to 1.08 per TPa along (0.00, 0.00, 1.00). The shear modulus runs from 142.3 to 263.3 GPa, and Poisson's ratio from 0.07 to 0.44.

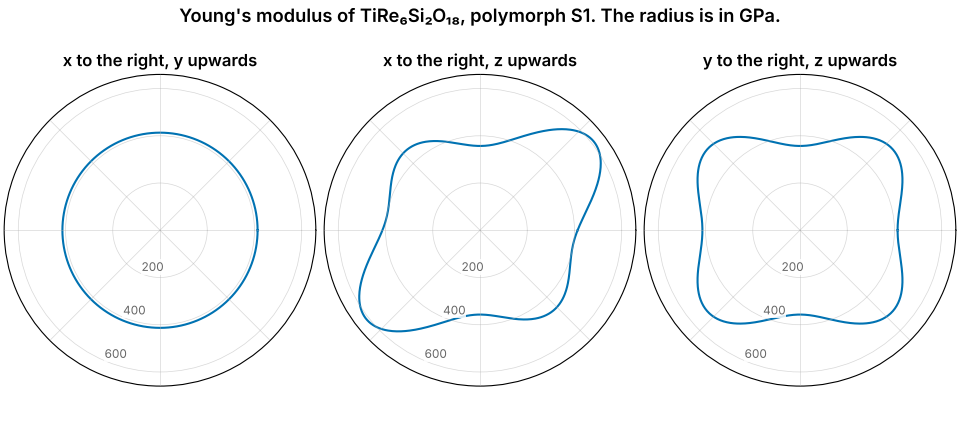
Young's modulus of polymorph S1 along each direction in the three Cartesian planes. An isotropic solid would give three equal circles. Over all directions, in these planes or not, it runs from 356.9 to 611.0 GPa.

### Sound and the Debye temperature

With the standard atomic masses, the cell's 1509.26 u in 256.93 Å³ make a density ρ of 9.754 g/cm³. In a polycrystal the longitudinal speed is √((K + 4G/3)/ρ) = 7.660 km/s and the transverse √(G/ρ) = 4.396 km/s. With these as v_l and v_t, Debye's mean speed is v = [(2/v_t³ + 1/v_l³)/3]^(−1/3) = 4.883 km/s. Averaging the single crystal's own 1/v³ over directions gives 4.847 km/s instead. With 27 atoms in the cell, Debye's wave number is k_D = (6π² N/V)^(1/3) = 1.8394 per Å, and the Debye temperature is ħ k_D v/k_B = 686 K. It governs the lattice's heat capacity at low temperatures, and ignores the optical branches.

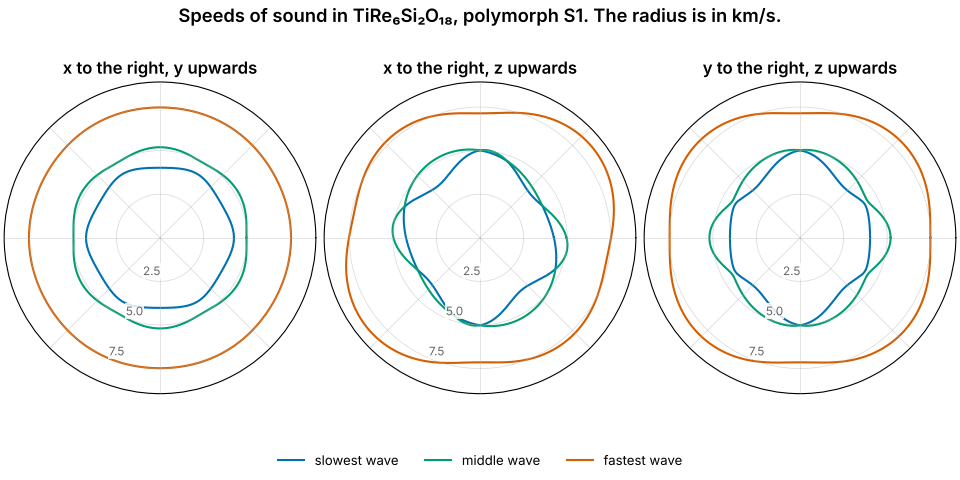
The phase speeds of the three sound waves of polymorph S1 along each direction in the three Cartesian planes. In these planes the slowest falls to 3.83 km/s, and the fastest reaches 8.27 km/s.

For error bars, the working above was repeated on 1,000 tensors. In each, every independent constant was shifted by a Gaussian draw with a standard deviation of 1.50 GPa. The noise in the pressure, 0.60 GPa, was drawn once for all the constants whose indices are both at most 3, and separately for each that has one such index. Half the range that holds the middle 68% of the results gives K = 320.9 ± 1.0 GPa, G = 188.5 ± 0.8 GPa, a Young's modulus of 473.0 ± 1.6 GPa, a Poisson's ratio of 0.254 ± 0.001, a longitudinal speed of 7.66 ± 0.01 km/s, a transverse speed of 4.40 ± 0.01 km/s and a Debye temperature of 686 ± 1 K. These leave out the uncertainty of Hill's mean itself, which the bounds put within ±0.0 GPa for K and ±7.3 GPa for G.

### Films

A film that is held to a substrate has an equal strain e in its plane and no stress on its faces. Its energy per volume is M e², where M is the plane's biaxial modulus, and its strain along the normal is proportional to e. The tensor gives these for the low-index planes:

| plane | biaxial modulus (GPa) | normal strain over e | energy at a misfit of 2% (meV/atom) |
| --- | --- | --- | --- |
| (1 0 0) | 585.6 | -0.77 | 13.9 |
| (0 0 1) | 531.5 | -0.92 | 12.6 |
| (1 1 0) | 575.3 | -0.80 | 13.7 |
| (1 0 1) | 607.7 | -0.73 | 14.4 |
| (1 1 1) | 560.1 | -0.83 | 13.3 |
| (1 1 −1) | 611.6 | -0.72 | 14.5 |

### How far to trust it

These are the constants of a perfect crystal at 0 K without vibrations. Warming usually softens a crystal, and pores soften a polycrystal much more. No error bar here covers the functional's own error.
